# The orderings of ZnCr2CuI2Br8 on framework F1

The nominal charges in ZnCr2CuI2Br8 are Zn +2, Cr +3, Cu +2, I -1 and Br -1. This lists ways in which its elements can be arranged on one framework, each relaxed, atoms and cell together. These energies come from a learned interatomic potential, not from DFT, and are for static structures at zero pressure.

Framework F1 was taken from state S10. In its cell of 28 atoms, Cr, Cu and Zn share sites and Br and I share sites, which gives 2034900 arrangements. With the shared sites taken as alike it has space group P-1, and 4 symmetry operations map the cell on itself. 3465 distinct ones were relaxed. A lattice cluster expansion proposed most of them, by importance sampling, but every energy is the potential's own. In 70 the atoms left the framework as they relaxed.

The mean cell, in Å and degrees: a 8.456, b 8.642, c 11.258, α 72.0, β 97.6, γ 88.5
Every site is shared.
The shared sites:
1 0.657 0.865 0.421
2 0.036 0.090 0.396
3 0.114 0.478 0.175
4 0.875 0.487 0.414
5 0.000 0.701 0.651
6 0.204 0.283 0.652
7 0.777 0.086 0.655
8 0.908 0.882 0.166
9 0.243 0.691 0.401
10 0.942 0.290 0.922
11 0.159 0.390 0.416
12 0.727 0.808 0.653
13 0.942 0.766 0.417
14 0.989 0.183 0.157
15 0.160 0.861 0.922
16 0.533 0.085 0.898
17 0.614 0.472 0.675
18 0.376 0.495 0.913
19 0.497 0.704 0.153
20 0.705 0.284 0.152
21 0.278 0.086 0.155
22 0.406 0.886 0.667
23 0.741 0.695 0.900
24 0.438 0.289 0.420
25 0.660 0.394 0.916
26 0.224 0.808 0.154
27 0.443 0.768 0.918
28 0.489 0.179 0.655

Each line gives the elements on the shared sites in that order, the space group before relaxing if it isn't P1, the number of arrangements that symmetry makes the same as this one, the relaxed volume in Å³/atom, and the energy in meV per atom above the lowest state of ZnCr2CuI2Br8 that the search found. These are the 100 lowest of the 3465, in no order.

Br Br Br I Br I Br Br Br Br Cu Zn Cr Cr Br Br Br I Br Br Br Br Br I Cu Zn Cr Cr, ×4, 27.65, +4.6
Br Br Br I Br Br Br Br Br Br Cu Zn Cr Cr Br Br I I Br Br Br Br Br I Cu Zn Cr Cr, ×4, 27.68, +7.2
Br Br Br Br Br Br Br Br Br I Cu Zn Cr Cu Br Br Br Br I Br I Br Br I Cr Cr Zn Cr, ×4, 27.81, +8.6
Br Br I Br Br Br Br Br Br Br Cu Zn Cr Cr Br Br Br I Br I Br Br Br I Cu Zn Cr Cr, ×4, 27.75, +7.6
Br Br Br Br Br I Br Br Br Br Cu Zn Cr Cr Br Br Br I Br I Br Br I Br Cu Zn Cr Cr, ×4, 27.77, +7.7
Br Br Br I Br Br Br Br Br I Cu Zn Cr Cr Br Br Br Br Br I Br I Br Br Cu Zn Cr Cr, ×4, 27.67, +8.2
Br Br Br Br Br Br Br Br Br I Cr Cr Zn Cu Br I Br Br I Br I Br Br Br Cr Cr Zn Cu, ×4, 27.72, +8.7
Br Br Br Br I Br Br Br Br I Cr Cr Zn Cr Br Br Br I Br Br Br Br Br I Cu Zn Cr Cu, ×4, 27.83, +8.7
I Br Br Br I I Br Br Br Br Cu Cu Cr Cr Br Br Br Br Br Br Br Br Br I Cr Zn Zn Cr, ×4, 27.61, +6.0
I Br Br I Br Br Br Br Br I Cu Zn Cr Cr Br Br Br Br Br Br Br Br Br I Cu Zn Cr Cr, ×4, 27.64, +8.4
Br Br Br I Br Br Br Br Br Br Cu Zn Cr Cr Br Br Br I Br I Br Br Br I Cu Zn Cr Cr, ×4, 27.70, +7.5
Br Br I Br Br I Br Br Br Br Cu Zn Cr Cr Br Br Br I Br Br Br Br Br I Cu Zn Cr Cr, ×4, 27.74, +5.7
I Br Br Br Br I Br Br Br Br Cu Zn Cr Cr Br Br Br I Br I Br Br Br Br Cu Zn Cr Cr, ×4, 27.70, +7.2
Br Br Br I Br Br Br Br I I Cu Zn Cr Cr Br Br Br Br Br I Br Br Br Br Cu Zn Cr Cr, ×4, 27.79, +7.4
Br Br I I Br I Br Br Br Br Cu Zn Cr Cr Br Br Br Br Br I Br Br Br Br Cu Zn Cr Cr, ×4, 27.77, +5.7
Br Br Br Br Br Br Br I Br I Cr Zn Zn Cr Br Br Br I Br I Br Br Br Br Cu Cu Cr Cr, ×4, 27.64, +6.7
Br Br Br Br I Br I Br Br Br Cr Cr Zn Cr Br Br Br I Br Br Br Br Br I Cu Zn Cr Cu, ×4, 27.72, +8.4
Br Br Br Br I I Br Br Br Br Cr Cr Zn Cr Br Br Br I Br Br Br Br Br I Cu Zn Cr Cu, ×4, 27.83, +7.4
Br Br I I Br I Br Br Br Br Cu Zn Cr Cr Br Br I Br Br Br Br Br Br Br Cu Zn Cr Cr, ×4, 27.82, +7.9
I Br I Br Br I Br Br Br Br Cu Zn Cr Cr Br Br Br Br Br Br Br Br Br I Cu Zn Cr Cr, ×4, 27.77, +7.8
Br Br Br I Br Br Br Br Br I Cu Zn Cr Cr Br Br Br I Br Br Br Br Br I Cu Zn Cr Cr, ×2, 27.65, +6.6
Br Br Br Br Br I Br Br Br Br Cu Zn Cr Cu Br Br Br Br I Br I Br Br I Cr Cr Zn Cr, ×4, 27.81, +7.5
Br Br Br Br Br I Br Br Br I Cu Zn Cr Cu Br Br Br Br Br I I Br Br Br Cr Cr Zn Cr, ×4, 27.70, +7.6
Br Br Br Br Br I Br Br Br Br Cu Zn Cr Cr Br Br Br Br Br I Br I Br I Cu Zn Cr Cr, ×4, 27.71, +8.5
Br Br I Br Br I Br Br Br Br Cu Zn Cr Cr Br Br I Br Br Br Br Br Br I Cu Zn Cr Cr, ×4, 27.85, +6.3
Br Br Br I Br I Br Br Br Br Cu Zn Cr Cr Br Br Br Br Br I Br Br Br I Cu Zn Cr Cr, ×4, 27.75, +5.4
Br Br Br Br Br I Br Br Br Br Cu Zn Cr Cu Br Br Br Br I I Br Br Br I Cr Cr Zn Cr, ×4, 27.87, +7.1
Br I Br Br Br I Br Br Br I Cr Cr Zn Cu Br Br Br Br Br I Br Br Br Br Cr Cr Zn Cu, ×4, 27.75, +6.9
Br Br Br Br I I Br Br Br I Cr Cr Zn Cr Br Br Br Br Br Br Br Br Br I Cu Zn Cr Cu, ×4, 27.88, +7.0
Br Br I Br Br I Br Br Br Br Cu Zn Cr Cr Br Br Br Br Br I Br Br Br I Cu Zn Cr Cr, ×4, 27.81, +5.7
Br Br Br I Br I Br Br Br Br Cu Zn Cr Cr Br Br I Br Br Br Br Br Br I Cu Zn Cr Cr, ×4, 27.78, +5.9
I Br Br Br Br I I Br Br Br Cu Cu Cr Cr Br Br Br Br Br Br Br Br Br I Cr Zn Zn Cr, ×4, 28.04, +7.5
Br Br Br Br Br I I Br Br Br Cr Cr Zn Cr Br Br Br I Br Br Br Br Br I Cu Zn Cr Cu, ×4, 27.66, +6.5
Br I Br Br Br I Br Br Br Br Cu Zn Cr Cu Br Br Br Br Br I Br Br Br I Cr Cr Zn Cr, ×4, 27.91, +7.4
Br Br Br Br Br I Br Br I Br Cu Zn Cr Cr Br Br Br Br Br I Br Br Br I Cu Zn Cr Cr, ×4, 27.77, +8.3
Br Br Br I Br I Br Br Br I Cu Zn Cr Cr Br Br Br Br Br Br Br Br Br I Cu Zn Cr Cr, ×4, 27.67, +5.9
I Br I I Br Br Br Br Br Br Cu Zn Cr Cu Br Br Br Br Br I Br Br Br Br Cr Cr Zn Cr, ×4, 27.93, +8.6
Br Br I Br Br I Br Br Br Br Cu Zn Cr Cu Br Br Br Br Br I Br Br Br I Cr Cr Zn Cr, ×4, 27.93, +7.5
Br Br Br Br Br I Br I Br Br Cu Zn Cr Cr Br Br Br I Br I Br Br Br Br Cu Zn Cr Cr, ×4, 27.69, +8.6
Br Br Br Br Br I Br Br Br Br Cr Cr Zn Cr Br Br I I Br Br Br Br Br I Cu Zn Cr Cu, ×4, 27.80, +7.2
Br I Br Br Br Br I Br Br Br Cr Cr Zn Cu Br I Br Br Br I Br Br Br Br Cr Cr Zn Cu, ×4, 27.73, +7.3
Br Br I Br Br Br Br Br Br I Cu Zn Cr Cr Br Br I Br Br Br Br Br Br I Cu Zn Cr Cr, ×2, 27.75, +6.8
I Br Br Br Br Br I Br I Br Cr Cr Cu Cr Br Br Br Br Br Br Br Br Br I Cr Zn Zn Cu, ×4, 27.59, +8.3
I Br I I Br Br Br Br Br I Cu Zn Cr Cr Br Br Br Br Br Br Br Br Br Br Cu Zn Cr Cr, ×4, 27.70, +8.4
I Br Br Br Br I Br Br Br I Cu Zn Cr Cr Br Br Br Br Br I Br Br Br Br Cu Zn Cr Cr, ×4, 27.71, +7.0
Br Br I I Br Br Br Br Br Br Cu Zn Cr Cu Br Br Br Br I I Br Br Br Br Cr Cr Zn Cr, ×4, 27.93, +8.7
Br I Br Br Br I Br Br Br I Cr Cr Zn Cu Br Br Br Br Br Br Br Br Br I Cr Cr Zn Cu, ×4, 27.84, +6.1
Br Br Br Br Br I Br Br Br I Cu Zn Cr Cr Br Br Br I Br Br Br Br Br I Cu Zn Cr Cr, ×4, 27.69, +6.1
I Br Br Br Br I Br Br Br Br Cu Zn Cr Cr Br Br Br Br Br I Br Br Br I Cu Zn Cr Cr, ×4, 27.70, +6.9
I Br Br I Br Br Br Br Br I Cu Zn Cr Cr Br Br Br I Br Br Br Br Br Br Cu Zn Cr Cr, ×4, 27.64, +8.0
Br Br Br Br Br I Br Br Br Br Cu Zn Cr Cr Br Br I Br Br Br Br Br I I Cu Zn Cr Cr, ×4, 27.91, +8.8
Br Br Br I Br I Br I Br Br Cu Zn Cr Cr Br Br Br Br Br I Br Br Br Br Cu Zn Cr Cr, ×4, 27.68, +8.6
Br Br Br Br Br Br Br Br Br I Cr Zn Zn Cu Br Br Br Br I I I Br Br Br Cr Cr Cu Cr, ×4, 27.63, +7.5
I Br Br Br Br I Br Br Br Br Cu Zn Cr Cr Br Br I Br Br Br Br Br Br I Cu Zn Cr Cr, ×4, 27.77, +7.7
Br Br Br Br Br I Br Br Br I Cu Zn Cr Cu Br Br Br Br Br Br I Br Br I Cr Cr Zn Cr, ×4, 27.71, +7.8
Br Br Br Br Br I Br Br Br I Cr Cr Zn Cr Br Br Br I Br I Br Br Br Br Cu Zn Cr Cu, ×4, 27.80, +6.9
Br Br Br Br Br I Br Br I I Cu Zn Cr Cr Br Br Br Br Br I Br Br Br Br Cu Zn Cr Cr, ×4, 27.82, +8.3
Br Br I Br Br I Br Br Br Br Cu Zn Cr Cr Br Br I Br Br I Br Br Br Br Cu Zn Cr Cr, ×2, 27.91, +7.0
Br Br Br Br Br I I Br Br Br Cr Cr Zn Cr Br Br I I Br Br Br Br Br Br Cu Zn Cr Cu, ×4, 27.79, +8.5
Br Br Br Br Br I Br Br Br Br Cr Cr Zn Cr Br Br I I Br I Br Br Br Br Cu Zn Cr Cu, ×4, 27.82, +8.7
Br Br Br Br Br Br Br Br Br Br Cu Zn Cr Cr Br Br I I Br I Br Br Br I Cu Zn Cr Cr, ×4, 27.77, +8.5
Br Br Br Br Br I Br Br Br I Cu Zn Cr Cu Br Br Br Br I I Br Br Br Br Cr Cr Zn Cr, ×4, 27.86, +8.7
Br Br Br Br Br I Br Br Br Br Cu Zn Cr Cr Br Br Br I Br I Br Br Br I Cu Zn Cr Cr, ×4, 27.70, +4.5
Br Br Br Br Br I Br Br Br Br Cu Zn Cr Cr I Br Br I Br Br Br Br Br I Cu Zn Cr Cr, ×4, 27.65, +6.3
Br Br Br I Br I Br Br Br Br Cu Zn Cr Cr Br Br Br I Br Br Br Br I Br Cu Zn Cr Cr, ×4, 27.75, +8.3
Br Br Br Br I I Br Br Br Br Cu Zn Cr Cr Br Br Br Br Br I Br Br Br I Cu Zn Cr Cr, ×4, 27.77, +8.7
Br Br Br I Br Br Br Br Br I Cu Zn Cr Cr I Br I Br Br Br Br Br Br Br Cu Zn Cr Cr, ×4, 27.73, +8.6
Br Br Br Br Br I I Br Br Br Cr Cr Zn Cr Br Br Br I Br I Br Br Br Br Cu Zn Cr Cu, ×4, 27.66, +7.8
Br Br Br Br Br I Br Br Br Br Cu Zn Cr Cu Br Br Br Br Br I I Br Br I Cr Cr Zn Cr, ×4, 27.78, +6.7
Br Br Br Br Br Br Br Br Br Br Cu Zn Cr Cr I Br Br I Br I Br Br Br I Cu Zn Cr Cr, ×4, 27.64, +8.8
Br Br Br Br Br I Br Br Br Br Cu Zn Cr Cr Br Br I I Br Br Br Br Br I Cu Zn Cr Cr, ×4, 27.75, +4.7
Br Br Br Br Br I Br Br Br I Cu Zn Cr Cr Br Br Br Br Br I Br I Br Br Cu Zn Cr Cr, ×4, 27.70, +8.3
Br Br I Br Br I Br Br Br Br Cu Zn Cr Cr Br Br Br I Br I Br Br Br Br Cu Zn Cr Cr, ×4, 27.79, +6.3
Br Br Br I Br I Br Br Br Br Cu Zn Cr Cr Br Br I I Br Br Br Br Br Br Cu Zn Cr Cr, ×4, 27.68, +6.1
Br Br Br Br Br I Br Br Br I Cu Zn Cr Cr I Br Br Br Br Br Br Br Br I Cu Zn Cr Cr, ×4, 27.67, +7.7
Br Br Br I Br I Br Br I Br Cu Zn Cr Cr Br Br Br Br Br Br Br Br Br I Cu Zn Cr Cr, ×4, 27.73, +8.2
Br Br Br Br Br I Br Br Br I Cu Zn Cr Cr Br Br Br Br Br I Br Br Br I Cu Zn Cr Cr, ×2, 27.71, +4.0
Br I Br I Br I Br Br Br Br Cu Zn Cr Cu Br Br Br Br Br Br Br Br Br I Cr Cr Zn Cr, ×4, 27.85, +8.2
Br Br I Br Br I Br Br Br Br Cu Zn Cr Cr Br Br I I Br Br Br Br Br Br Cu Zn Cr Cr, ×4, 27.85, +7.8
I Br I Br Br Br Br Br Br I Cu Zn Cr Cr Br Br Br Br Br I Br Br Br Br Cu Zn Cr Cr, ×4, 27.79, +7.4
Br Br Br I Br Br Br Br Br Br Cu Zn Cr Cr Br Br I I Br I Br Br Br Br Cu Zn Cr Cr, ×4, 27.72, +7.1
Br Br Br I Br Br Br Br Br Br Cu Zn Cr Cr I Br I I Br Br Br Br Br Br Cu Zn Cr Cr, ×4, 27.68, +8.3
Br Br Br Br Br Br Br Br Br I Cu Zn Cr Cu Br Br Br Br I I I Br Br Br Cr Cr Zn Cr, ×4, 27.79, +7.2
Br Br Br I Br I Br Br Br Br Cu Zn Cr Cr Br Br Br I Br I Br Br Br Br Cu Zn Cr Cr, ×2, 27.68, +4.5
Br Br Br Br Br Br I Br Br I Cr Cr Zn Cr Br Br I Br Br I Br Br Br Br Cu Zn Cr Cu, ×4, 27.88, +8.7
Br Br Br Br Br Br Br Br Br I Cu Zn Cr Cr I Br Br Br Br I Br Br Br I Cu Zn Cr Cr, ×4, 27.67, +7.6
Br Br Br Br Br I Br Br Br Br Cu Cr Cr Cr Br Br I Br Br I Br Br Br I Cr Zn Zn Cu, ×4, 27.83, +7.7
Br Br Br I Br I Br Br Br Br Cu Zn Cr Cr Br Br Br Br Br I Br Br I Br Cu Zn Cr Cr, ×4, 27.80, +8.4
Br Br I I Br Br Br Br Br Br Cu Zn Cr Cr Br Br Br Br Br I Br Br Br I Cu Zn Cr Cr, ×4, 27.79, +8.2
Br I Br Br Br Br Br Br Br I Cu Zn Cr Cu Br Br Br Br Br I I Br Br Br Cr Cr Zn Cr, ×4, 27.85, +7.9
Br I Br Br Br I Br Br Br Br Cu Zn Cr Cu Br Br Br Br I Br Br Br Br I Cr Cr Zn Cr, ×4, 28.01, +8.7
Br Br Br Br Br I Br Br Br Br Cu Zn Cr Cu Br Br Br Br I I I Br Br Br Cr Cr Zn Cr, ×4, 27.77, +8.6
Br Br Br Br Br Br Br Br Br I Cr Cr Zn Cu I I Br Br Br I Br Br Br Br Cr Cr Zn Cu, ×4, 27.84, +8.6
Br Br I I Br I Br Br Br Br Cu Zn Cr Cr Br Br Br Br Br Br Br Br Br I Cu Zn Cr Cr, ×4, 27.75, +6.0
Br Br Br Br Br I Br Br Br I Cu Zn Cr Cu Br Br Br Br Br I Br Br Br I Cr Cr Zn Cr, P-1, ×2, 27.79, +5.3
Br Br Br I Br Br Br Br Br I Cu Zn Cr Cr Br Br I I Br Br Br Br Br Br Cu Zn Cr Cr, ×4, 27.68, +6.9
Br Br Br I Br I Br Br Br Br Cu Zn Cr Cu Br Br Br Br I Br Br Br Br I Cr Cr Zn Cr, ×4, 27.84, +7.7
I Br Br I Br I Br Br Br Br Cu Zn Cr Cr Br Br Br Br Br I Br Br Br Br Cu Zn Cr Cr, ×4, 27.66, +6.9
Br I Br Br Br I Br Br I Br Cu Cr Cr Cr Br Br Br Br Br Br Br Br Br I Cr Zn Zn Cu, ×4, 28.01, +6.7
Br Br Br Br Br I Br Br Br I Cr Cr Zn Cu Br I Br Br Br I Br Br Br Br Cr Cr Zn Cu, ×4, 27.73, +6.0

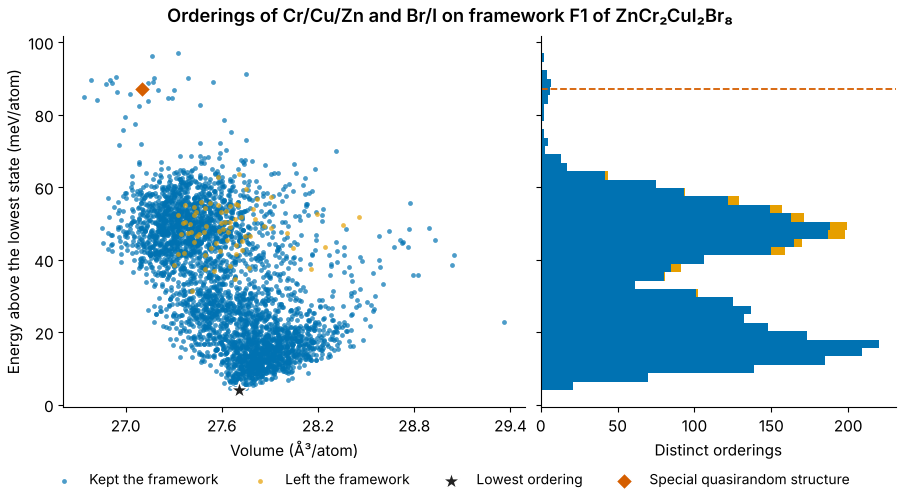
A sample of 3,465 orderings of Cr/Cu/Zn and Br/I in the 28-atom cell of framework F1, weighted towards low energies, lies from +4.0 to +96.9 meV/atom once relaxed. The special quasirandom structure lies at +86.9. In 70 the atoms left the framework.
